# Growing a film: the amorphous limit and substrates: ThMn3Re2, polymorph F1

ThMn3Re2 is treated as an alloy, with no charges.

Five copies of S1, of 108 atoms each, were melted in the learned potential at 4000 K, which is superheated and no melting point, and held there for 4 ps. Each liquid was relaxed as it stood, and also cooled from 3000 to 800 K at 137.5 K/ps and then relaxed.

To melt it, the crystal was expanded and heated in steps. The slowest element's mean square displacement in each step, as the median of the five, and then in each held liquid over its second half:
```
1200 K  0.15 Å²
1600 K  0.21 Å²
2000 K  0.50 Å²
2500 K  0.86 Å²
3200 K  3.64 Å²
4000 K  5.27 Å²
in the liquids: 7.2 11.6 7.9 8.5 9.7 Å²
```

Energies in meV/atom at 0 K. Strongest Bragg peak (S1 has 0.82; above 0.5 not counted as a glass).
```
melt  quench   E - E(S1)  V/V(S1)  Bragg peak
   1  at once     +241.2     1.04        0.14
   2  at once     +192.7     1.03        0.15
   3  at once     +213.1     1.02        0.16
   4  at once     +229.1     1.04        0.20
   5  at once     +232.1     1.03        0.18
   1  cooled      +204.0     1.03        0.22
   2  cooled      +187.9     1.03        0.17
   3  cooled      +202.3     1.03        0.22
   4  cooled      +179.5     1.04        0.16
   5  cooled      +199.9     1.02        0.17
at once: 5 glasses, lowest +192.7, mean +221.6, standard deviation 19.1
cooled: 5 glasses, lowest +179.5, mean +194.7, standard deviation 10.6
```

The samples are small and were cooled in picoseconds, so a real amorphous film would lie lower, and the limit is an upper bound. The standard deviation is between melts, and leaves out the error of the potential. Only lattices were compared, with nothing calculated of the interface or of reactions at it. Matches in large cells often arise by chance.

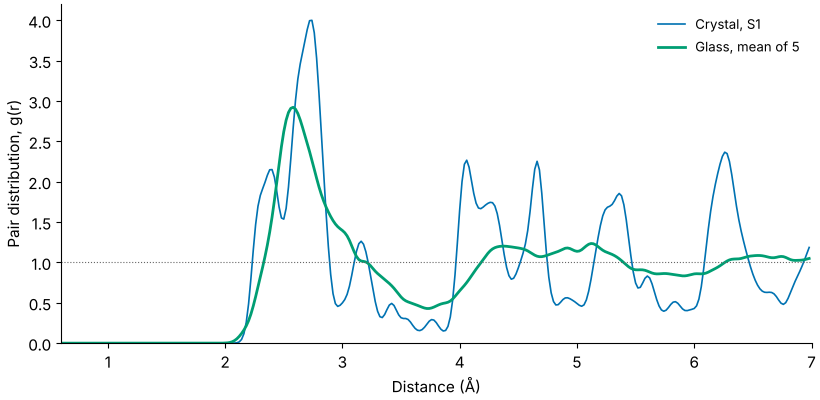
The pair distribution of all atoms in S1 and in the cooled glasses, broadened by 0.05 Å.

Each close polymorph's matches follow. Planes are indexed in the conventional cell on the first line, and a positive strain stretches the film.

```
F1: C2/m, a b c 31.080 4.688 8.206, angles 90.0 104.9 90.0, from DFT, at this ordering's positions with shared sites taken as one
substrate  face        film plane  cells, film:substrate  area (Å²)  film's strains (%)
Al2O3      (0 0 0 1)   (1 0 0)                       1:2       39.1  +1.31 +0.25
CdTe       (1 1 1)     (1 0 0)                       1:2       36.9  -1.60 -2.63
Pt         (1 1 1)     (1 0 0)                       1:6       40.1  +2.64 +1.56
SiC        (0 0 0 1)   (1 0 0)                       2:9       73.6  -1.64 -2.67
AlN        (0 0 0 1)   (1 0 0)                       2:9       75.0  -0.76 -1.80
SrTiO3     (1 1 1)     (1 0 0)                       2:3       78.9  +1.81 +0.75
substrates that match: 7 of 29, the first 6 shown
```

```
F3: Cm, a b c 31.351 4.655 8.228, angles 90.0 103.5 90.0, from DFT, at this ordering's positions with shared sites taken as one
substrate  face        film plane  cells, film:substrate  area (Å²)  film's strains (%)
Al2O3      (0 0 0 1)   (1 0 0)                       1:2       39.1  +2.04 -0.02
CdTe       (1 1 1)     (1 0 0)                       1:2       36.9  -0.90 -2.90
SiC        (0 0 0 1)   (1 0 0)                       2:9       73.6  -0.94 -2.94
AlN        (0 0 0 1)   (1 0 0)                       2:9       75.0  -0.05 -2.07
LaAlO3     (0 0 0 1)   (1 0 0)                       2:3       74.4  -0.43 -2.45
SrTiO3     (1 1 1)     (1 0 0)                       2:3       78.9  +2.54 +0.47
substrates that match: 6 of 29
```

Those substrates' conventional cells, in Å, as relaxed in r²SCAN+rVV10:
```
Al2O3    R-3c      4.750 4.750 12.962
CdTe     F-43m     6.523 6.523 6.523
Pt       Fm-3m     3.929 3.929 3.929
SiC      P6_3mc    3.074 3.074 10.063
AlN      P6_3mc    3.101 3.101 4.969
SrTiO3   Pm-3m     3.897 3.897 3.897
LaAlO3   R-3c      5.351 5.351 13.075
```
